# Field gradients at the nuclei: Th4Sc2Pd2O13, polymorph F3

The nominal charges in Th4Sc2Pd2O13 are Th +4, Sc +3, Pd +2 and O -2.

A nucleus with a spin above 1/2 isn't spherical, so its energy depends on its direction in the gradient of the electric field at its site. That gradient is a traceless tensor, zero at a cubic site, and comes mostly from the atom's own p and d electrons close to the nucleus. It is therefore a sensitive mark of how a site is bonded. Its principal values are ordered so that |Vxx| ≤ |Vyy| ≤ |Vzz|, and it is described by Vzz and the asymmetry η = |Vxx − Vyy|/|Vzz|. The sign of Vzz means little where η is near 1.

VASP finds the tensor from the all-electron density that the PAW method rebuilds inside each atom. The structures are held as they were relaxed in r²SCAN+rVV10, and the dispersion term, which hardly touches the density, is left out here. Each run is made in r²SCAN and again in LAK, a meta-GGA of another design, and the difference is the error bar. Each functional has its own zero of total energy, so the two energies can't be compared. The bar shows how far a value hangs on the functional, and leaves out the error of the structure, vibrations and spin–orbit coupling. Like atoms' values are averaged. A gradient under 0.005×10²¹ V/m² is within the numerical noise, and gets no η or coupling.

The coupling C_Q = eQVzz/h sets the levels of H = h C_Q [3Iz² − I(I + 1) + η(Ix² − Iy²)]/(4I(2I − 1)), whose transitions in no magnetic field are the lines of quadrupole resonance. Nuclear constants, which are inputs: ¹⁷O, spin 5/2, Q = -25.6 mb; ⁴⁵Sc, spin 7/2, Q = -220 mb.

Ordering of polymorph F3: F3-1, C2, 21 atoms, standing for orderings with 100% of the polymorph's weight at 300 K. Taken as metals: ScPd6O8, Pd.

For reference, ThO2, ScPd6O8, Sc2O3 and Pd are relaxed in the same way and put through the same calculation. They made up the lowest mixture of competing phases at 0 K in the learned potential of the structure search. DFT may favour another mixture, so a sample that split could hold other phases, with other spectra.

Values at Pd are in VASP's tables but aren't used, since they hang on shells that this calculation treats poorly.

## Th4Sc2Pd2O13, polymorph F3, ordering F3-1

Within 0.02 Å its space group is C2, and its cell of 21 atoms has these vectors in Å, which fix x, y and z: a₁ = (0.0000, -3.8993, 0.0000); a₂ = (-8.3865, 1.9497, 0.0085); a₃ = (1.3206, 0.0000, -8.5588). Each atom's number in VASP's tables for this cell (a supercell has its own), its site and its fractional coordinates are:

```
  1 O1    0.28029 0.65812 0.55247
  2 O1    0.62218 0.34188 0.44753
  3 O2    0.49405 0.00000 0.50000
  4 O3    0.59168 0.15029 0.97305
  5 O3    0.44139 0.84971 0.02695
  6 O4    0.22232 0.40609 0.68367
  7 O5    0.88152 0.74675 0.79545
  8 O6    0.04840 0.06368 0.73975
  9 O4    0.81623 0.59391 0.31633
 10 O7    0.29549 0.54485 0.11061
 11 O6    0.98472 0.93632 0.26025
 12 O7    0.75064 0.45515 0.88939
 13 O5    0.13477 0.25325 0.20455
 14 Sc1   0.29010 0.48672 0.33860
 15 Sc1   0.80339 0.51329 0.66140
 16 Pd1   0.12588 0.80302 0.41670
 17 Pd1   0.32286 0.19698 0.58330
 18 Th1   0.56786 0.09436 0.23795
 19 Th2   0.16748 0.30448 0.93249
 20 Th2   0.86301 0.69553 0.06751
 21 Th1   0.47350 0.90564 0.76205
```

| Site | Atoms in the cell | Neighbours (within 1.2 times either atom's nearest, as they are or scaled by covalent radii, with no atom but hydrogen between; a cation among anions lists only those) |
| --- | --- | --- |
| O1 | 2 | 1 Pd at 2.02 Å; 2 Sc at 2.20–2.28 Å; 1 Th at 2.55 Å |
| O2 | 1 | 2 Pd at 2.00 Å; 2 Th at 2.52 Å |
| O3 | 2 | 4 Th at 2.39–2.53 Å; 6 O at 2.63–2.86 Å |
| O4 | 2 | 1 Pd at 2.00 Å; 2 Sc at 2.07–2.26 Å; 1 Th at 2.44 Å |
| O5 | 2 | 1 Sc at 2.12 Å; 3 Th at 2.36–2.46 Å; 2 O at 2.81–2.86 Å |
| O6 | 2 | 1 Pd at 2.05 Å; 3 Th at 2.37–2.41 Å; 2 O at 2.82 Å |
| O7 | 2 | 1 Sc at 2.11 Å; 3 Th at 2.34–2.41 Å; 1 O at 2.76 Å |
| Sc1 | 2 | 6 O at 2.07–2.28 Å |
| Pd1 | 2 | 4 O at 2.00–2.05 Å |
| Th1 | 2 | 8 O at 2.36–2.55 Å |
| Th2 | 2 | 8 O at 2.34–2.46 Å |

The main run is in r²SCAN, on a 6×3×3 mesh of k-points. Its settings, its last cycles and its gradients are:

```
ENCUT = 600
LASPH = True
EDIFF = 4.2e-06
ISMEAR = 0
SIGMA = 0.03
METAGGA = R2SCAN
LEFG = True

       N       E                     dE             d eps       ncg     rms          rms(c)
DAV:   8    -0.512808076757E+03    0.16333E-03   -0.96623E-04 10155   0.281E-01    0.656E-02
DAV:   9    -0.512808097431E+03   -0.20674E-04   -0.29993E-04  8688   0.102E-01    0.335E-02
DAV:  10    -0.512808101623E+03   -0.41925E-05   -0.34977E-05  7177   0.473E-02
   1 F= -.51280810E+03 E0= -.51280810E+03  d E =-.877784E-52

Electric field gradients (V/A^2)
---------------------------------------------------------------------
 ion       V_xx      V_yy      V_zz      V_xy      V_xz      V_yz
---------------------------------------------------------------------
   1      27.618   -24.036    -3.582   -43.527   -49.691    33.686
   2      27.616   -24.033    -3.583    43.526   -49.691   -33.685
   3      61.856    -5.636   -56.219    -0.001    60.099    -0.000
   4      -8.066    -1.161     9.227    -0.830     7.908    -0.772
   5      -8.066    -1.161     9.227     0.828     7.907     0.773
   6      42.644   -13.217   -29.426   -35.281    52.748   -17.754
   7       0.942     2.419    -3.361     2.359     6.283     4.853
   8      10.597   -21.831    11.234    26.768   -50.305   -29.647
   9      42.644   -13.221   -29.424    35.274    52.747    17.754
  10      -2.213    -7.427     9.640    -3.579    -2.436     2.624
  11      10.597   -21.831    11.235   -26.774   -50.305    29.647
  12      -2.212    -7.429     9.642     3.575    -2.436    -2.624
  13       0.942     2.419    -3.361    -2.364     6.283    -4.853
  14       8.051     1.559    -9.610     6.167   -25.370   -16.668
  15       8.051     1.559    -9.610    -6.164   -25.370    16.668
  16      -6.482   -20.688    27.170    -9.230     1.661    30.612
  17      -6.481   -20.689    27.170     9.236     1.661   -30.612
  18      52.556  -164.998   112.442   -23.291    89.017    38.284
  19     -59.392   -51.987   111.379    21.205   -21.638     1.128
  20     -59.392   -51.988   111.379   -21.205   -21.638    -1.128
  21      52.556  -164.998   112.442    23.291    89.017   -38.284
```

For an error bar it is repeated in LAK, on a 6×3×3 mesh of k-points. Its settings, its last cycles and its gradients are:

```
ENCUT = 600
LASPH = True
EDIFF = 4.2e-06
ISMEAR = 0
SIGMA = 0.03
METAGGA = LAK
LEFG = True

       N       E                     dE             d eps       ncg     rms          rms(c)
DAV:   9     0.117574298604E+03   -0.22061E-04   -0.24580E-04  9488   0.114E-01    0.332E-02
DAV:  10     0.117574292761E+03   -0.58421E-05   -0.96558E-05  9464   0.658E-02    0.208E-02
DAV:  11     0.117574294107E+03    0.13452E-05   -0.21855E-05  6032   0.346E-02
   1 F= 0.11757429E+03 E0= 0.11757429E+03  d E =-.167402E-72

Electric field gradients (V/A^2)
---------------------------------------------------------------------
 ion       V_xx      V_yy      V_zz      V_xy      V_xz      V_yz
---------------------------------------------------------------------
   1      25.949   -22.142    -3.807   -40.776   -46.785    31.893
   2      25.948   -22.140    -3.809    40.775   -46.785   -31.893
   3      59.223    -6.473   -52.751    -0.000    56.280     0.000
   4      -8.021    -0.766     8.787    -0.732     7.130    -0.837
   5      -8.021    -0.766     8.787     0.732     7.130     0.837
   6      40.844   -12.813   -28.032   -32.714    50.435   -16.429
   7       0.550     3.313    -3.863     1.942     5.938     5.082
   8      10.042   -19.974     9.932    24.468   -47.152   -27.378
   9      40.845   -12.816   -28.029    32.709    50.435    16.429
  10      -1.768    -7.220     8.989    -3.098    -1.712     2.443
  11      10.042   -19.974     9.932   -24.473   -47.152    27.378
  12      -1.768    -7.223     8.990     3.095    -1.712    -2.443
  13       0.550     3.313    -3.863    -1.947     5.938    -5.082
  14       8.982     1.097   -10.078     6.624   -26.436   -17.071
  15       8.982     1.097   -10.078    -6.621   -26.436    17.070
  16     -11.545   -18.544    30.089    -8.401     2.512    31.509
  17     -11.545   -18.544    30.089     8.407     2.512   -31.508
  18      48.528  -145.705    97.177   -15.853    76.207    38.396
  19     -56.924   -44.907   101.831    17.405   -15.390     1.126
  20     -56.924   -44.907   101.832   -17.405   -15.390    -1.126
  21      48.528  -145.706    97.177    15.852    76.207   -38.396
```

At Sc1, atom 14 of the table, the tensor's principal values are -2.14, -31.11 and 33.26 V/Å². As 1 V/Å² is 10²⁰ V/m², Vzz = 3.326×10²¹ V/m², and η = |-0.214 − (-3.111)|/3.326 = 0.87. Its coupling is C_Q = eQVzz/h = 0.02418 × (-220) × (3.326) = -17.691 MHz.

| Site | Atoms | Vzz (10²¹ V/m²) | η |
| --- | --- | --- | --- |
| O1 | 2 | +9.053 ± 0.540 | 0.12 ± 0.01 |
| O2 | 1 | +8.706 ± 0.444 | 0.87 ± 0.03 |
| O3 | 2 | +1.237 ± 0.088 | 0.80 ± 0.05 |
| O4 | 2 | +8.618 ± 0.452 | 0.33 ± 0.01 |
| O5 | 2 | +0.904 ± 0.017 | 0.89 ± 0.09 |
| O6 | 2 | +7.729 ± 0.550 | 0.05 ± 0.01 |
| O7 | 2 | +1.073 ± 0.097 | 0.74 ± 0.05 |
| Sc1 | 2 | +3.326 ± 0.153 | 0.87 ± 0.02 |
| Th1 | 2 | +17.734 ± 2.165 | 0.99 ± <0.01 |
| Th2 | 2 | +11.409 ± 1.078 | 0.38 ± 0.02 |

| Site | Nucleus | C_Q (MHz) | Lines with no applied or hyperfine field (MHz) |
| --- | --- | --- | --- |
| O1 | ¹⁷O | -5.60 ± 0.33 | 0.85, 1.68 |
| O2 | ¹⁷O | -5.39 ± 0.28 | 1.31, 1.46 |
| O3 | ¹⁷O | -0.766 ± 0.055 | 0.177, 0.209 |
| O4 | ¹⁷O | -5.33 ± 0.28 | 0.89, 1.57 |
| O5 | ¹⁷O | -0.560 ± 0.011 | 0.138, 0.151 |
| O6 | ¹⁷O | -4.78 ± 0.34 | 0.72, 1.43 |
| O7 | ¹⁷O | -0.664 ± 0.060 | 0.147, 0.183 |
| Sc1 | ⁴⁵Sc | -17.69 ± 0.82 | 3.06, 2.32, 3.48 |

## ThO2, a competing phase

Within 0.02 Å its space group is Fm-3m, and its cell of 3 atoms has these vectors in Å, which fix x, y and z: a₁ = (0.0000, 2.7948, 2.7948); a₂ = (2.7948, 0.0000, 2.7948); a₃ = (2.7948, 2.7948, 0.0000). Each atom's number in VASP's tables for this cell (a supercell has its own), its site and its fractional coordinates are:

```
  1 O1    0.25000 0.25000 0.25000
  2 O1    0.75000 0.75000 0.75000
  3 Th1   0.50000 0.50000 0.50000
```

| Site | Atoms in the cell | Neighbours (within 1.2 times either atom's nearest, as they are or scaled by covalent radii, with no atom but hydrogen between; a cation among anions lists only those) |
| --- | --- | --- |
| O1 | 2 | 4 Th at 2.42 Å; 6 O at 2.79 Å |
| Th1 | 1 | 8 O at 2.42 Å |

The main run is in r²SCAN, on a 7×7×7 mesh of k-points. Its settings, its last cycles and its gradients are:

```
ENCUT = 600
LASPH = True
EDIFF = 6e-07
ISMEAR = 0
SIGMA = 0.03
METAGGA = R2SCAN
LEFG = True

       N       E                     dE             d eps       ncg     rms          rms(c)
DAV:   5    -0.981176984735E+02   -0.83424E-04   -0.37132E-04  2432   0.115E-01    0.116E-01
DAV:   6    -0.981176977591E+02    0.71440E-06   -0.37287E-05  1520   0.671E-02    0.807E-03
DAV:   7    -0.981176980957E+02   -0.33662E-06   -0.59400E-06  1824   0.172E-02
   1 F= -.98117698E+02 E0= -.98117698E+02  d E =-.302971E-44

Electric field gradients (V/A^2)
---------------------------------------------------------------------
 ion       V_xx      V_yy      V_zz      V_xy      V_xz      V_yz
---------------------------------------------------------------------
   1       0.000     0.000    -0.000     0.009     0.009     0.009
   2       0.000     0.000    -0.000     0.009     0.009     0.009
   3      -0.000    -0.000     0.000    -0.000    -0.000    -0.000
```

For an error bar it is repeated in LAK, on a 7×7×7 mesh of k-points. Its settings, its last cycles and its gradients are:

```
ENCUT = 600
LASPH = True
EDIFF = 6e-07
ISMEAR = 0
SIGMA = 0.03
METAGGA = LAK
LEFG = True

       N       E                     dE             d eps       ncg     rms          rms(c)
DAV:   6     0.291633150848E+02   -0.43392E-04   -0.25519E-04  2160   0.144E-01    0.334E-02
DAV:   7     0.291633165392E+02    0.14543E-05   -0.57059E-05  2448   0.558E-02    0.149E-02
DAV:   8     0.291633167581E+02    0.21888E-06   -0.42273E-06  1792   0.137E-02
   1 F= 0.29163317E+02 E0= 0.29163317E+02  d E =-.770151E-17

Electric field gradients (V/A^2)
---------------------------------------------------------------------
 ion       V_xx      V_yy      V_zz      V_xy      V_xz      V_yz
---------------------------------------------------------------------
   1       0.000     0.000    -0.000     0.007     0.007     0.007
   2       0.000     0.000    -0.000     0.007     0.007     0.007
   3      -0.000    -0.000     0.000    -0.000    -0.000    -0.000
```

Every gradient is under 0.005×10²¹ V/m², which is the numerical noise.

| Site | Atoms | Vzz (10²¹ V/m²) | η |
| --- | --- | --- | --- |
| O1 | 2 | +0.002 ± <0.001 | none |
| Th1 | 1 | +0.000 ± <0.001 | none |

## ScPd6O8, a competing phase

Within 0.02 Å its space group is Fm-3m, and its cell of 15 atoms has these vectors in Å, which fix x, y and z: a₁ = (0.0000, 4.7247, 4.7247); a₂ = (4.7247, 0.0000, 4.7247); a₃ = (4.7247, 4.7247, 0.0000). Each atom's number in VASP's tables for this cell (a supercell has its own), its site and its fractional coordinates are:

```
  1 O1    0.63629 0.63629 0.09112
  2 O1    0.36371 0.90888 0.36371
  3 O1    0.63629 0.09112 0.63629
  4 O1    0.36371 0.36371 0.36371
  5 O1    0.09112 0.63629 0.63629
  6 O1    0.63629 0.63629 0.63629
  7 O1    0.90888 0.36371 0.36371
  8 O1    0.36371 0.36371 0.90888
  9 Sc1   0.50000 0.50000 0.50000
 10 Pd1   0.00000 0.50000 0.50000
 11 Pd1   0.50000 0.00000 0.50000
 12 Pd1   0.00000 0.00000 0.50000
 13 Pd1   0.50000 0.00000 0.00000
 14 Pd1   0.00000 0.50000 0.00000
 15 Pd1   0.50000 0.50000 0.00000
```

| Site | Atoms in the cell | Neighbours (within 1.2 times either atom's nearest, as they are or scaled by covalent radii, with no atom but hydrogen between; a cation among anions lists only those) |
| --- | --- | --- |
| O1 | 8 | 3 Pd at 1.99 Å; 1 Sc at 2.23 Å |
| Sc1 | 1 | 8 O at 2.23 Å |
| Pd1 | 6 | 4 O at 1.99 Å |

The main run is in r²SCAN, on a 8×8×8 mesh of k-points. Its settings, its last cycles and its gradients are:

```
ENCUT = 600
LASPH = True
EDIFF = 3e-06
ISMEAR = 0
SIGMA = 0.1
METAGGA = R2SCAN
LEFG = True

       N       E                     dE             d eps       ncg     rms          rms(c)
DAV:   7    -0.207729602726E+03   -0.67274E-05   -0.27309E-05  7610   0.476E-02    0.806E-03
DAV:   8    -0.207729607236E+03   -0.45100E-05   -0.30225E-06  4308   0.212E-02    0.243E-03
DAV:   9    -0.207729606867E+03    0.36936E-06   -0.14267E-06  4272   0.160E-02
   1 F= -.20772961E+03 E0= -.20770975E+03  d E =-.397156E-01

Electric field gradients (V/A^2)
---------------------------------------------------------------------
 ion       V_xx      V_yy      V_zz      V_xy      V_xz      V_yz
---------------------------------------------------------------------
   1       0.001     0.001    -0.002   -42.748    42.737    42.737
   2       0.001    -0.002     0.001    42.737   -42.748    42.737
   3       0.001    -0.002     0.001    42.737   -42.748    42.737
   4      -0.000    -0.000     0.000   -42.740   -42.740   -42.740
   5      -0.002     0.001     0.001    42.737    42.737   -42.748
   6      -0.000    -0.000     0.000   -42.740   -42.740   -42.740
   7      -0.002     0.001     0.001    42.737    42.737   -42.748
   8       0.001     0.001    -0.002   -42.748    42.737    42.737
   9      -0.000    -0.000     0.000    -0.013    -0.013    -0.013
  10      -1.187     0.593     0.593     0.004     0.004    -2.745
  11       0.593    -1.187     0.593     0.004    -2.745     0.004
  12       0.591     0.591    -1.181     2.748     0.002     0.002
  13      -1.181     0.591     0.591     0.002     0.002     2.748
  14       0.591    -1.181     0.591     0.002     2.748     0.002
  15       0.593     0.593    -1.187    -2.745     0.004     0.004
```

For an error bar it is repeated in LAK, on a 8×8×8 mesh of k-points. Its settings, its last cycles and its gradients are:

```
ENCUT = 600
LASPH = True
EDIFF = 3e-06
ISMEAR = 0
SIGMA = 0.1
METAGGA = LAK
LEFG = True

       N       E                     dE             d eps       ncg     rms          rms(c)
DAV:   8     0.948494328969E+02   -0.73492E-05   -0.36231E-05  8284   0.627E-02    0.240E-02
DAV:   9     0.948494444806E+02    0.11584E-04   -0.31397E-06  4241   0.241E-02    0.113E-02
DAV:  10     0.948494467120E+02    0.22315E-05   -0.63412E-06  4716   0.238E-02
   1 F= 0.94849447E+02 E0= 0.94868600E+02  d E =-.383066E-01

Electric field gradients (V/A^2)
---------------------------------------------------------------------
 ion       V_xx      V_yy      V_zz      V_xy      V_xz      V_yz
---------------------------------------------------------------------
   1       0.001     0.001    -0.002   -40.862    40.851    40.851
   2       0.001    -0.002     0.001    40.851   -40.861    40.851
   3       0.001    -0.002     0.001    40.851   -40.861    40.851
   4      -0.000    -0.000     0.000   -40.855   -40.855   -40.855
   5      -0.002     0.001     0.001    40.851    40.851   -40.861
   6      -0.000    -0.000     0.000   -40.855   -40.855   -40.855
   7      -0.002     0.001     0.001    40.851    40.851   -40.861
   8       0.001     0.001    -0.002   -40.862    40.851    40.851
   9      -0.000    -0.000     0.000    -0.015    -0.015    -0.015
  10       1.246    -0.623    -0.623     0.005     0.005    -5.942
  11      -0.623     1.246    -0.623     0.005    -5.942     0.005
  12      -0.626    -0.626     1.252     5.947     0.003     0.003
  13       1.252    -0.626    -0.626     0.003     0.003     5.947
  14      -0.626     1.252    -0.626     0.003     5.947     0.003
  15      -0.623    -0.623     1.246    -5.942     0.005     0.005
```

At O1, atom 1 of the table, the tensor's principal values are 42.73, 42.75 and -85.48 V/Å². As 1 V/Å² is 10²⁰ V/m², Vzz = -8.548×10²¹ V/m², and η = |4.273 − (4.275)|/8.548 = 0.00. Its coupling is C_Q = eQVzz/h = 0.02418 × (-25.6) × (-8.548) = 5.291 MHz.

| Site | Atoms | Vzz (10²¹ V/m²) | η |
| --- | --- | --- | --- |
| O1 | 8 | -8.548 ± 0.377 | 0.00 ± <0.01 |
| Sc1 | 1 | -0.003 ± <0.001 | none |

| Site | Nucleus | C_Q (MHz) | Lines with no applied or hyperfine field (MHz) |
| --- | --- | --- | --- |
| O1 | ¹⁷O | +5.29 ± 0.23 | 0.79, 1.59 |

## Sc2O3, a competing phase

Within 0.02 Å its space group is Ia-3, and its cell of 40 atoms has these vectors in Å, which fix x, y and z: a₁ = (-4.9054, 4.9054, 4.9054); a₂ = (4.9054, -4.9054, 4.9054); a₃ = (4.9054, 4.9054, -4.9054). Each atom's number in VASP's tables for this cell (a supercell has its own), its site and its fractional coordinates are:

```
  1 O1    0.95374 0.72648 0.98938
  2 O1    0.77352 0.72726 0.26290
  3 O1    0.77274 0.54626 0.53564
  4 O1    0.53564 0.77274 0.54626
  5 O1    0.51062 0.23710 0.96436
  6 O1    0.72648 0.98938 0.95374
  7 O1    0.98938 0.95374 0.72648
  8 O1    0.72726 0.26290 0.77352
  9 O1    0.96436 0.51062 0.23710
 10 O1    0.54626 0.53564 0.77274
 11 O1    0.23710 0.96436 0.51062
 12 O1    0.26290 0.77352 0.72726
 13 O1    0.04626 0.27352 0.01062
 14 O1    0.22648 0.27274 0.73710
 15 O1    0.22726 0.45374 0.46436
 16 O1    0.46436 0.22726 0.45374
 17 O1    0.48938 0.76290 0.03564
 18 O1    0.27352 0.01062 0.04626
 19 O1    0.01062 0.04626 0.27352
 20 O1    0.27274 0.73710 0.22648
 21 O1    0.03564 0.48938 0.76290
 22 O1    0.45374 0.46436 0.22726
 23 O1    0.76290 0.03564 0.48938
 24 O1    0.73710 0.22648 0.27274
 25 Sc1   0.00000 0.50000 0.00000
 26 Sc1   0.00000 0.00000 0.50000
 27 Sc1   0.50000 0.50000 0.50000
 28 Sc1   0.50000 0.00000 0.00000
 29 Sc2   0.53583 0.75000 0.28583
 30 Sc2   0.75000 0.28583 0.53583
 31 Sc2   0.21417 0.96417 0.25000
 32 Sc2   0.25000 0.21417 0.96417
 33 Sc2   0.28583 0.53583 0.75000
 34 Sc2   0.96417 0.25000 0.21417
 35 Sc2   0.46417 0.25000 0.71417
 36 Sc2   0.25000 0.71417 0.46417
 37 Sc2   0.78583 0.03583 0.75000
 38 Sc2   0.75000 0.78583 0.03583
 39 Sc2   0.71417 0.46417 0.25000
 40 Sc2   0.03583 0.75000 0.78583
```

| Site | Atoms in the cell | Neighbours (within 1.2 times either atom's nearest, as they are or scaled by covalent radii, with no atom but hydrogen between; a cation among anions lists only those) |
| --- | --- | --- |
| O1 | 24 | 4 Sc at 2.08–2.16 Å |
| Sc1 | 4 | 6 O at 2.11 Å |
| Sc2 | 12 | 6 O at 2.08–2.16 Å |

The main run is in r²SCAN, on a 4×4×4 mesh of k-points. Its settings, its last cycles and its gradients are:

```
ENCUT = 600
LASPH = True
EDIFF = 8e-06
ISMEAR = 0
SIGMA = 0.03
METAGGA = R2SCAN
LEFG = True

       N       E                     dE             d eps       ncg     rms          rms(c)
DAV:   9    -0.520807897485E+03    0.32406E-03   -0.57223E-04  5720   0.123E-01    0.742E-02
DAV:  10    -0.520807790995E+03    0.10649E-03   -0.81805E-04  5600   0.121E-01    0.696E-03
DAV:  11    -0.520807791851E+03   -0.85662E-06   -0.23968E-05  2824   0.502E-02
   1 F= -.52080779E+03 E0= -.52080779E+03  d E =-.426945E-11

Electric field gradients (V/A^2)
---------------------------------------------------------------------
 ion       V_xx      V_yy      V_zz      V_xy      V_xz      V_yz
---------------------------------------------------------------------
   1      -6.906     0.774     6.132    -0.675    -7.374    -9.879
   2       0.774     6.132    -6.906     9.875     0.672    -7.377
   3       6.133    -6.905     0.772     7.371    -9.881     0.673
   4       0.772     6.133    -6.905    -9.882     0.672     7.373
   5       6.133    -6.906     0.773     7.373     9.880    -0.674
   6       0.774     6.132    -6.906    -9.881    -0.673    -7.374
   7       6.132    -6.906     0.774    -7.376    -9.878    -0.673
   8       6.132    -6.907     0.774    -7.379     9.877     0.672
   9       0.773     6.133    -6.906     9.878    -0.674     7.375
  10      -6.905     0.773     6.132     0.671     7.373    -9.881
  11      -6.906     0.773     6.133    -0.675     7.374     9.879
  12      -6.906     0.774     6.132     0.670    -7.377     9.877
  13      -6.906     0.774     6.132    -0.675    -7.374    -9.879
  14       0.774     6.132    -6.906     9.875     0.672    -7.377
  15       6.133    -6.905     0.772     7.371    -9.881     0.673
  16       0.772     6.133    -6.905    -9.882     0.672     7.373
  17       6.133    -6.906     0.773     7.373     9.880    -0.674
  18       0.774     6.132    -6.906    -9.881    -0.673    -7.374
  19       6.132    -6.906     0.774    -7.376    -9.878    -0.673
  20       6.132    -6.907     0.774    -7.379     9.877     0.672
  21       0.773     6.133    -6.906     9.878    -0.674     7.375
  22      -6.905     0.773     6.132     0.671     7.373    -9.881
  23      -6.906     0.773     6.133    -0.675     7.374     9.879
  24      -6.906     0.774     6.132     0.670    -7.377     9.877
  25       0.000     0.000    -0.000   -23.637   -23.640    23.641
  26      -0.000     0.000    -0.000   -23.637    23.641   -23.640
  27      -0.000    -0.000     0.000    23.643    23.640    23.640
  28      -0.000    -0.000     0.000    23.643   -23.639   -23.640
  29       6.692     6.635   -13.327     0.002    24.283     0.001
  30       6.635   -13.327     6.691     0.003     0.001    24.283
  31     -13.326     6.691     6.635   -24.284    -0.000    -0.001
  32       6.635   -13.326     6.691     0.002    -0.001   -24.285
  33     -13.327     6.692     6.635    24.285     0.001     0.000
  34       6.691     6.635   -13.326     0.000   -24.285     0.000
  35       6.692     6.635   -13.327     0.002    24.283     0.001
  36       6.635   -13.327     6.691     0.003     0.001    24.283
  37     -13.326     6.691     6.635   -24.284    -0.000    -0.001
  38       6.635   -13.326     6.691     0.002    -0.001   -24.285
  39     -13.327     6.692     6.635    24.285     0.001     0.000
  40       6.691     6.635   -13.326     0.000   -24.285     0.000
```

For an error bar it is repeated in LAK, on a 4×4×4 mesh of k-points. Its settings, its last cycles and its gradients are:

```
ENCUT = 600
LASPH = True
EDIFF = 8e-06
ISMEAR = 0
SIGMA = 0.03
METAGGA = LAK
LEFG = True

       N       E                     dE             d eps       ncg     rms          rms(c)
DAV:  12    -0.326212464708E+03    0.26841E-03   -0.88431E-04  5576   0.143E-01    0.331E-02
DAV:  13    -0.326212399626E+03    0.65082E-04   -0.24926E-04  5368   0.803E-02    0.356E-03
DAV:  14    -0.326212406282E+03   -0.66559E-05   -0.93753E-06  2520   0.438E-02
   1 F= -.32621241E+03 E0= -.32621241E+03  d E =-.167852E-40

Electric field gradients (V/A^2)
---------------------------------------------------------------------
 ion       V_xx      V_yy      V_zz      V_xy      V_xz      V_yz
---------------------------------------------------------------------
   1      -7.572     1.185     6.387    -0.422    -6.957   -10.416
   2       1.185     6.387    -7.572    10.413     0.419    -6.959
   3       6.388    -7.571     1.183     6.955   -10.418     0.420
   4       1.183     6.388    -7.571   -10.419     0.420     6.956
   5       6.388    -7.572     1.184     6.956    10.418    -0.421
   6       1.185     6.387    -7.572   -10.418    -0.420    -6.957
   7       6.387    -7.572     1.185    -6.959   -10.416    -0.420
   8       6.387    -7.573     1.185    -6.961    10.415     0.419
   9       1.184     6.388    -7.572    10.416    -0.421     6.958
  10      -7.571     1.183     6.387     0.419     6.956   -10.418
  11      -7.572     1.184     6.388    -0.422     6.957    10.417
  12      -7.572     1.185     6.387     0.418    -6.959    10.415
  13      -7.572     1.185     6.387    -0.422    -6.957   -10.416
  14       1.185     6.387    -7.572    10.413     0.419    -6.959
  15       6.388    -7.571     1.183     6.955   -10.418     0.420
  16       1.183     6.388    -7.571   -10.419     0.420     6.956
  17       6.388    -7.572     1.184     6.956    10.418    -0.421
  18       1.185     6.387    -7.572   -10.418    -0.420    -6.957
  19       6.387    -7.572     1.185    -6.959   -10.416    -0.420
  20       6.387    -7.573     1.185    -6.961    10.415     0.419
  21       1.184     6.388    -7.572    10.416    -0.421     6.958
  22      -7.571     1.183     6.387     0.419     6.956   -10.418
  23      -7.572     1.184     6.388    -0.422     6.957    10.417
  24      -7.572     1.185     6.387     0.418    -6.959    10.415
  25       0.000     0.000    -0.000   -24.135   -24.138    24.138
  26      -0.000     0.000    -0.000   -24.135    24.138   -24.137
  27      -0.000    -0.000     0.000    24.140    24.137    24.137
  28      -0.000    -0.000     0.000    24.140   -24.137   -24.137
  29       6.727     6.894   -13.621     0.002    24.750     0.001
  30       6.894   -13.621     6.727     0.003     0.001    24.750
  31     -13.620     6.726     6.894   -24.750    -0.000    -0.001
  32       6.894   -13.620     6.727     0.002    -0.001   -24.752
  33     -13.621     6.727     6.894    24.752     0.001     0.000
  34       6.727     6.894   -13.620     0.001   -24.752    -0.000
  35       6.727     6.894   -13.621     0.002    24.750     0.001
  36       6.894   -13.621     6.727     0.003     0.001    24.750
  37     -13.620     6.726     6.894   -24.750    -0.000    -0.001
  38       6.894   -13.620     6.727     0.002    -0.001   -24.752
  39     -13.621     6.727     6.894    24.752     0.001     0.000
  40       6.727     6.894   -13.620     0.001   -24.752    -0.000
```

At Sc1, atom 25 of the table, the tensor's principal values are -23.64, -23.64 and 47.28 V/Å². As 1 V/Å² is 10²⁰ V/m², Vzz = 4.728×10²¹ V/m², and η = |-2.364 − (-2.364)|/4.728 = 0.00. Its coupling is C_Q = eQVzz/h = 0.02418 × (-220) × (4.728) = -25.151 MHz.

| Site | Atoms | Vzz (10²¹ V/m²) | η |
| --- | --- | --- | --- |
| O1 | 24 | +1.511 ± 0.063 | 0.65 ± 0.07 |
| Sc1 | 4 | +4.728 ± 0.099 | 0.00 ± <0.01 |
| Sc2 | 12 | -2.958 ± 0.062 | 0.55 ± 0.01 |

| Site | Nucleus | C_Q (MHz) | Lines with no applied or hyperfine field (MHz) |
| --- | --- | --- | --- |
| O1 | ¹⁷O | -0.935 ± 0.039 | 0.194, 0.262 |
| Sc1 | ⁴⁵Sc | -25.15 ± 0.53 | 1.80, 3.59, 5.39 |
| Sc2 | ⁴⁵Sc | +15.74 ± 0.33 | 1.98, 2.06, 3.27 |

## Pd, a competing phase

Within 0.02 Å its space group is Fm-3m, and its cell of 1 atom has these vectors in Å, which fix x, y and z: a₁ = (0.0000, 1.9459, 1.9459); a₂ = (1.9459, 0.0000, 1.9459); a₃ = (1.9459, 1.9459, 0.0000). Each atom's number in VASP's tables for this cell (a supercell has its own), its site and its fractional coordinates are:

```
  1 Pd1   0.00000 0.00000 0.00000
```

| Site | Atoms in the cell | Neighbours (within 1.2 times either atom's nearest, as they are or scaled by covalent radii, with no atom but hydrogen between; a cation among anions lists only those) |
| --- | --- | --- |
| Pd1 | 1 | 12 Pd at 2.75 Å |

The main run is in r²SCAN, on a 18×18×18 mesh of k-points. Its settings, its last cycles and its gradients are:

```
ENCUT = 600
LASPH = True
EDIFF = 2e-07
ISMEAR = 0
SIGMA = 0.1
METAGGA = R2SCAN
LEFG = True

       N       E                     dE             d eps       ncg     rms          rms(c)
DAV:   6    -0.214814763620E+02   -0.22852E-05   -0.50140E-06  9216   0.268E-02    0.120E-02
DAV:   7    -0.214814760405E+02    0.32147E-06   -0.66509E-08  6176   0.444E-03    0.710E-03
DAV:   8    -0.214814760986E+02   -0.58072E-07   -0.36324E-08  4952   0.302E-03
   1 F= -.21481476E+02 E0= -.21476095E+02  d E =-.107619E-01

Electric field gradients (V/A^2)
---------------------------------------------------------------------
 ion       V_xx      V_yy      V_zz      V_xy      V_xz      V_yz
---------------------------------------------------------------------
   1      -0.000    -0.000     0.000     0.002     0.002     0.002
```

For an error bar it is repeated in LAK, on a 18×18×18 mesh of k-points. Its settings, its last cycles and its gradients are:

```
ENCUT = 600
LASPH = True
EDIFF = 2e-07
ISMEAR = 0
SIGMA = 0.1
METAGGA = LAK
LEFG = True

       N       E                     dE             d eps       ncg     rms          rms(c)
DAV:   8     0.259157885625E+02    0.77229E-06   -0.54443E-07  7832   0.915E-03    0.922E-04
DAV:   9     0.259157889092E+02    0.34670E-06   -0.14763E-07  5896   0.434E-03    0.986E-04
DAV:  10     0.259157889289E+02    0.19706E-07   -0.17006E-08  3944   0.290E-03
   1 F= 0.25915789E+02 E0= 0.25921054E+02  d E =-.105292E-01

Electric field gradients (V/A^2)
---------------------------------------------------------------------
 ion       V_xx      V_yy      V_zz      V_xy      V_xz      V_yz
---------------------------------------------------------------------
   1      -0.000    -0.000     0.000     0.002     0.002     0.002
```

Every gradient is under 0.005×10²¹ V/m², which is the numerical noise.

| Site | Atoms | Vzz (10²¹ V/m²) | η |
| --- | --- | --- | --- |

## Pictures

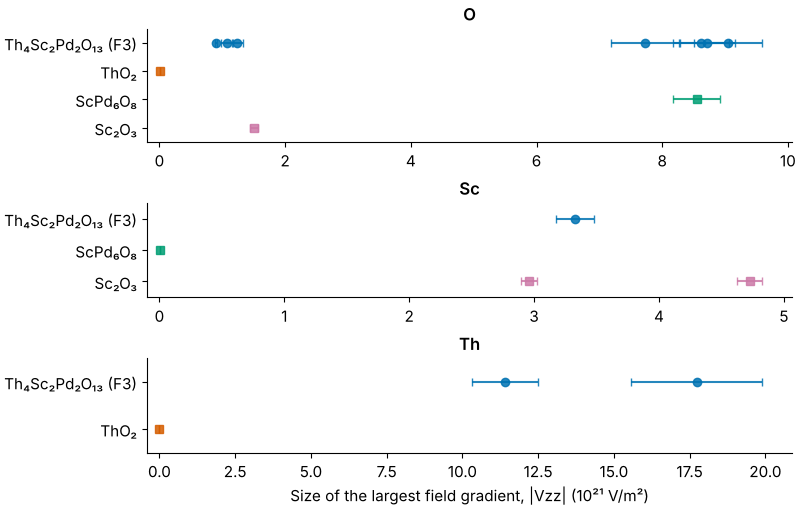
The size of the largest principal field gradient, |Vzz|, at each site of Th4Sc2Pd2O13 (F3), as circles, and of its competing phases, as squares, in VASP's r²SCAN. A bar is the change to LAK. Each element has its own scale.

## Wall times

Each is the whole time from the start to the converged result. Like runs can differ several times over from one machine to another.

```
VASP, r²SCAN, field gradients, Th4Sc2Pd2O13 (F3-1), 21 atoms, 600 eV, 6×3×3 k-points: 4.7 min on 16 virtual CPU cores (AMD EPYC)
VASP, LAK, field gradients, Th4Sc2Pd2O13 (F3-1), 21 atoms, 600 eV, 6×3×3 k-points: 5.2 min on 16 virtual CPU cores (Intel(R) Xeon(R) Processor)
VASP, r²SCAN, field gradients, ThO2, 3 atoms, 600 eV, 7×7×7 k-points: 0.37 min on 16 virtual CPU cores (AMD EPYC)
VASP, LAK, field gradients, ThO2, 3 atoms, 600 eV, 7×7×7 k-points: 0.23 min on 16 virtual CPU cores (Intel(R) Xeon(R) Processor)
VASP, r²SCAN, field gradients, ScPd6O8, 15 atoms, 600 eV, 8×8×8 k-points: 1.8 min on 16 virtual CPU cores (AMD EPYC)
VASP, LAK, field gradients, ScPd6O8, 15 atoms, 600 eV, 8×8×8 k-points: 3.2 min on 16 virtual CPU cores (AMD EPYC)
VASP, r²SCAN, field gradients, Sc2O3, 40 atoms, 600 eV, 4×4×4 k-points: 8.8 min on 16 virtual CPU cores (AMD EPYC)
VASP, LAK, field gradients, Sc2O3, 40 atoms, 600 eV, 4×4×4 k-points: 14.4 min on 16 virtual CPU cores (Intel(R) Xeon(R) Processor)
VASP, r²SCAN, field gradients, Pd, 1 atoms, 600 eV, 18×18×18 k-points: 0.27 min on 16 virtual CPU cores (AMD EPYC)
VASP, LAK, field gradients, Pd, 1 atoms, 600 eV, 18×18×18 k-points: 0.53 min on 16 virtual CPU cores (Intel(R) Xeon(R) Processor @ 2.80GHz)
```
